# Inelastic neutron scattering: BaEuZnBr6, polymorph S269

The nominal charges in BaEuZnBr6 are Ba +2, Eu +2, Zn +2 and Br -1.

The phonons here are calculated in the learned interatomic potential that was used for the structure search.

A neutron that creates a phonon loses that phonon's energy, so the scattering at each momentum transfer Q maps the spectrum. For one mode of angular frequency ω and eigenvector e, the strength is |Σ b·exp(−Q·U·Q/2)·(Q·e)/√m|²·(n + 1)·ħ/(2ω). Σ runs over the primitive cell's N atoms, b is the natural element's coherent scattering length in pymatgen's table, U the atom's mean square displacement, m its mass and n the mode's occupation. The dynamical matrix is taken at Q with the atoms' positions in its phases, so e already holds the phase factor through which the atoms interfere. S(Q, E) is the sum of the strengths in an energy bin, averaged over the directions of Q, and divided by N and by the bin's width. Modes under 0.1 THz are left out.

## Polymorph S269

The phonons are the learned potential's, from a supercell of 216 atoms. In each of 40 shells of Q, 0.25 1/Å thick, 100 vectors were drawn at random. The table gives S(Q, E) in thousandths of fm² per meV and atom, averaged over ranges of Q in 1/Å. Empty rows are skipped. Below the optical modes the scattering comes from few of the vectors, and is the least sure. Warming fills the low modes, but its thermal factor also weakens every one-phonon line, so the warm spectrum can lie under the cold one at high energies.

| Energy (meV) | 20 K, Q 0 to 2 | 20 K, Q 2 to 4 | 20 K, Q 4 to 6 | 20 K, Q 6 to 8 | 20 K, Q 8 to 10 | 300 K, Q 2 to 10 |
| --- | --- | --- | --- | --- | --- | --- |
| 0.0 to 0.8 | 3.1 | 14.4 | 73.0 | 62.7 | 129.5 | 289.9 |
| 0.8 to 1.6 | 5.0 | 90.4 | 159.1 | 338.7 | 458.8 | 881.4 |
| 1.6 to 2.4 | 9.8 | 89.2 | 223.2 | 364.4 | 569.9 | 740.4 |
| 2.4 to 3.2 | 10.8 | 110.3 | 254.3 | 433.1 | 632.5 | 784.9 |
| 3.2 to 4.0 | 11.6 | 116.8 | 276.2 | 488.7 | 769.7 | 799.2 |
| 4.0 to 4.8 | 14.5 | 140.1 | 331.8 | 637.6 | 899.7 | 841.5 |
| 4.8 to 5.5 | 12.7 | 129.4 | 304.9 | 553.8 | 828.4 | 692.9 |
| 5.5 to 6.3 | 9.9 | 102.2 | 242.8 | 434.1 | 661.3 | 505.6 |
| 6.3 to 7.1 | 9.9 | 98.1 | 235.0 | 404.9 | 628.9 | 434.4 |
| 7.1 to 7.9 | 6.0 | 60.7 | 144.2 | 271.1 | 402.7 | 257.9 |
| 7.9 to 8.7 | 5.7 | 53.0 | 130.3 | 233.2 | 342.7 | 212.6 |
| 8.7 to 9.5 | 7.7 | 67.2 | 165.5 | 282.1 | 436.9 | 251.8 |
| 9.5 to 10.3 | 10.2 | 71.5 | 178.6 | 326.8 | 469.7 | 267.4 |
| 10.3 to 11.1 | 7.7 | 58.0 | 142.1 | 266.0 | 386.1 | 205.4 |
| 11.1 to 11.9 | 6.6 | 48.7 | 122.6 | 211.0 | 321.6 | 159.9 |
| 11.9 to 12.7 | 6.0 | 42.9 | 111.9 | 202.7 | 300.2 | 141.1 |
| 12.7 to 13.5 | 6.9 | 46.7 | 121.7 | 203.4 | 309.5 | 141.3 |
| 13.5 to 14.3 | 5.0 | 33.1 | 84.5 | 146.6 | 229.4 | 100.8 |
| 14.3 to 15.1 | 5.7 | 33.7 | 96.0 | 155.9 | 238.7 | 103.1 |
| 15.1 to 15.8 | 5.4 | 30.0 | 81.3 | 152.0 | 210.2 | 90.1 |
| 15.8 to 16.6 | 4.0 | 22.1 | 58.7 | 106.0 | 148.8 | 60.1 |
| 16.6 to 17.4 | 2.6 | 12.7 | 38.4 | 65.0 | 96.9 | 35.8 |
| 17.4 to 18.2 | 0.0 | 0.6 | 1.1 | 3.3 | 3.4 | 1.4 |
| 18.2 to 19.0 | 2.4 | 12.9 | 32.5 | 58.2 | 85.8 | 28.0 |
| 19.0 to 19.8 | 2.1 | 10.5 | 26.6 | 51.6 | 68.6 | 22.9 |
| 19.8 to 20.6 | 0.0 | 0.2 | 0.6 | 1.0 | 0.9 | 0.4 |
| 21.4 to 22.2 | 0.6 | 3.7 | 9.8 | 17.6 | 28.7 | 8.2 |
| 22.2 to 23.0 | 1.8 | 10.5 | 29.8 | 54.3 | 75.6 | 24.2 |
| 23.0 to 23.8 | 1.2 | 6.6 | 19.9 | 34.7 | 48.4 | 16.2 |
| 23.8 to 24.6 | 2.0 | 8.0 | 22.4 | 42.0 | 58.6 | 17.1 |
| 24.6 to 25.4 | 0.2 | 0.9 | 2.9 | 4.6 | 5.9 | 1.9 |
| 25.4 to 26.2 | 1.0 | 3.9 | 10.4 | 18.7 | 27.7 | 8.0 |
| 26.2 to 26.9 | 1.5 | 6.3 | 18.3 | 36.7 | 51.5 | 14.5 |
| 26.9 to 27.7 | 3.5 | 12.4 | 37.2 | 71.1 | 102.8 | 29.4 |
| 27.7 to 28.5 | 0.1 | 0.5 | 1.7 | 3.4 | 5.8 | 1.3 |
| 28.5 to 29.3 | 1.6 | 5.7 | 18.0 | 34.3 | 52.7 | 13.2 |
| 29.3 to 30.1 | 0.9 | 3.0 | 9.6 | 17.1 | 21.8 | 6.7 |
| 30.1 to 30.9 | 1.1 | 3.5 | 11.8 | 20.4 | 34.8 | 8.6 |

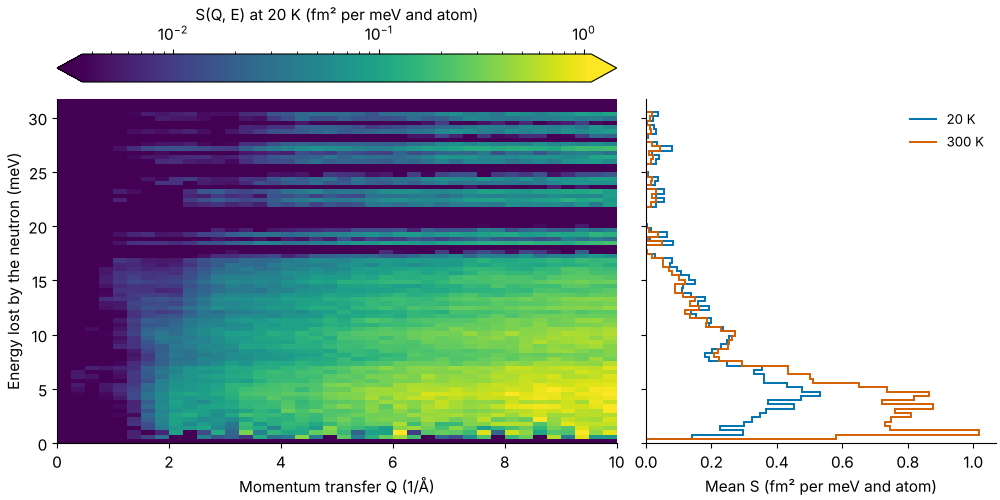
The coherent one-phonon scattering by a powder of S269 at 20 K (left, on a logarithmic scale), and its mean over Q from 2 to 10 1/Å at two temperatures (right). The speckle comes from sampling 100 vectors in each shell of Q.

These are the peaks of the mean spectrum at 20 K. A peak is a bin, 0.40 meV wide, that stands over three combined standard errors above the dip between it and any higher one. The search starts after the first bin that lies wholly above 0.1 THz, and at most the ten highest are listed.

| Energy (meV) | THz | S (fm² per meV and atom) | Standard error of S over ten batches of directions |
| --- | --- | --- | --- |
| 3.4 | 0.81 | 0.4521 | ±0.0143 |
| 4.6 | 1.10 | 0.5316 | ±0.0093 |
| 10.1 | 2.44 | 0.2707 | ±0.0070 |
| 12.5 | 3.02 | 0.1921 | ±0.0043 |
| 13.3 | 3.21 | 0.1808 | ±0.0032 |
| 14.9 | 3.59 | 0.1500 | ±0.0030 |
| 18.4 | 4.46 | 0.0818 | ±0.0024 |
| 19.2 | 4.65 | 0.0630 | ±0.0015 |
| 22.4 | 5.41 | 0.0555 | ±0.0010 |
| 27.1 | 6.56 | 0.0795 | ±0.0014 |

## Limits

As a test, six supercells were drawn from the harmonic phonons' own distribution of displacements, with zero-point motion. This is the rms force that the harmonic constants miss in them, as a share of the whole, at the first of 100, 300 and 600 K where it passes 40%. A large share need not shift an element's mean frequency much.

| T (K) | All atoms of S269 | Zn | Br | Ba | Eu |
| --- | --- | --- | --- | --- | --- |
| 300 | 33% | 30% | 32% | 35% | 41% |
| 600 | 46% | 45% | 45% | 51% | 48% |

The bars cover the sampling alone. Incoherent scattering, absorption, scattering by several phonons and the modes' widths are left out, as is which Q and E an instrument can reach. In S269 46% of the rms force at 600 K isn't harmonic, so its values at that temperature and above are rough. For Eu in S269 41% of the rms force isn't harmonic at 300 K, so that element's motion is rough from there. No separate long-range electric term is added to the phonons, so the splitting of longitudinal from transverse optical modes is missing at Γ and rough near it. Neutrons are strongly absorbed by natural Eu, and that absorption is left out. The potential has no spins, and magnetic scattering is left out. The scattering length of Eu is complex and depends on energy, and one real number is used for it.
